# The orderings of Mn2Si3S9O on framework F3

The nominal charges in Mn2Si3S9O are Mn +4, Si +4, S -2 and O -2. This lists ways in which its elements can be arranged on one framework, each relaxed, atoms and cell together. These energies come from a learned interatomic potential, not from DFT, and are for static structures at zero pressure.

Framework F3 was taken from state S7. In its cell of 60 atoms, O and S share sites, which gives 91390 arrangements. With the shared sites taken as alike it has space group P1, and 1 symmetry operations map the cell on itself. 735 distinct ones were relaxed. A lattice cluster expansion proposed most of them, by importance sampling, but every energy is the potential's own. In 237 the atoms left the framework as they relaxed.

The mean cell, in Å and degrees: a 9.633, b 11.921, c 12.972, α 74.9, β 73.9, γ 78.4
Its other atoms, in fractional coordinates:
Mn 0.195 0.372 0.520
Mn 0.091 0.205 0.772
Mn 0.693 0.886 0.528
Mn 0.601 0.238 0.291
Mn 0.167 0.846 0.014
Mn 0.095 0.708 0.273
Mn 0.653 0.364 0.015
Mn 0.584 0.720 0.771
Si 0.297 0.921 0.771
Si 0.142 0.012 0.191
Si 0.342 0.764 0.584
Si 0.798 0.935 0.275
Si 0.634 0.016 0.720
Si 0.832 0.272 0.588
Si 0.286 0.420 0.272
Si 0.165 0.497 0.716
Si 0.334 0.257 0.093
Si 0.818 0.434 0.771
Si 0.629 0.523 0.194
Si 0.814 0.772 0.097
The shared sites:
1 0.683 0.877 0.193
2 0.141 0.014 0.870
3 0.305 0.598 0.605
4 0.315 0.985 0.370
5 0.548 0.732 0.596
6 0.331 0.812 0.420
7 0.114 0.039 0.349
8 0.939 0.039 0.152
9 0.889 0.802 0.387
10 0.252 0.852 0.169
11 0.197 0.870 0.674
12 0.651 0.036 0.375
13 0.736 0.134 0.596
14 0.784 0.016 0.902
15 0.043 0.214 0.597
16 0.848 0.348 0.421
17 0.583 0.037 0.885
18 0.444 0.034 0.664
19 0.364 0.295 0.377
20 0.760 0.860 0.698
21 0.690 0.389 0.681
22 0.146 0.519 0.367
23 0.240 0.135 0.059
24 0.303 0.517 0.904
25 0.536 0.191 0.130
26 0.406 0.350 0.925
27 0.104 0.519 0.881
28 0.979 0.528 0.653
29 0.886 0.295 0.885
30 0.281 0.333 0.693
31 0.173 0.359 0.186
32 0.686 0.543 0.869
33 0.683 0.669 0.090
34 0.630 0.370 0.432
35 0.013 0.695 0.117
36 0.862 0.850 0.926
37 0.588 0.536 0.356
38 0.433 0.524 0.142
39 0.373 0.795 0.875
40 0.772 0.373 0.162

Each line gives the elements on the shared sites in that order, the space group before relaxing if it isn't P1, the number of arrangements that symmetry makes the same as this one, the relaxed volume in Å³/atom, and the energy in meV per atom above the lowest state of Mn2Si3S9O that the search found. These are the 100 lowest of the 735, in no order.

S S O S S S S S S S S S S S O S S S S S S S O S S S S S S S S S O S S S S S S S, ×1, 22.92, +25.8, left the framework
S S O S S S S S S S S S O S S S S S S S S S S S S S S S S S S S O S S S S O S S, ×1, 22.98, +18.6
S S O S S S S S S S S S S S S S S S S S S S O S S S S S S S O S O S S S S S S S, ×1, 23.11, +21.3, left the framework
S S S S S S S S S S S S O S S S S S S S O S O S S S S S S S S S O S S S S S S S, ×1, 23.20, +19.8
O S O S S S S S S S S S O S S S S S S S O S S S S S S S S S S S S S S S S S S S, ×1, 22.95, +23.5
S S O S S S S S S S S S O S S S S S S S S S S S S S S S S S S S O S S S S S O S, ×1, 22.57, +25.4
S S O S S S S S S S O S O S S S S S S S S S O S S S S S S S S S S S S S S S S S, ×1, 22.90, +19.8
S S O S S S S S S S O S O S S S S S S S S S S S S S S S S S O S S S S S S S S S, ×1, 22.99, +28.1
O S S S S S S S S S S S S S S S S S S S S S O S S S S O S S S S O S S S S S S S, ×1, 22.94, +27.8, left the framework
S S O S S S S O S S S S O S S S S S S S S S S S S S S S S S O S S S S S S S S S, ×1, 22.97, +24.8
S S O S S S S O S S S S O S S S S S S S S S O S S S S S S S S S S S S S S S S S, ×1, 23.07, +13.2, left the framework
S S O S S S S S S S S S O S S S S S O S S S S S S S S S S S S S O S S S S S S S, ×1, 22.70, +26.1
S S O S S S S S S S S S O S S S S S S S S S S S S S S S S S S O O S S S S S S S, ×1, 22.73, +28.1
O S O S S S S S S S S S S S S S S O S S S S O S S S S S S S S S S S S S S S S S, ×1, 22.87, +25.4
S S O S S S S O S S O S S S S S S S S S S S O S S S S S S S S S S S S S S S S S, ×1, 23.16, +27.3, left the framework
S S O S S S S S S S O S O S S S S S S S S S S S S S S O S S S S S S S S S S S S, ×1, 22.87, +28.6
S S O S S S S S S S S S O S S S S S S S S S O S S S S S S S S S S S S S S O S S, ×1, 22.84, +15.6
S S O S S S S O S S S S O S S S S S S S S S S S S S S O S S S S S S S S S S S S, ×1, 22.95, +19.2, left the framework
S S O S S S S S S S S S O S S S S S S S S S O S S S S S S S S S S S S S S S O S, ×1, 22.70, +28.1
S S O S S S S S S S O S O S S S S S S S S S S S S S S S S S S S O S S S S S S S, ×1, 22.92, +15.9
S S O S S S S S S S S S S S S S S S S S S S O S S S S O S S S S O S S S S S S S, ×1, 22.97, +21.1
S S O S S S S S S S S S O S S S S S S S S S O S S S S S S S S O S S S S S S S S, ×1, 22.41, +26.2
S S O S S S S O S S S S O S S S S S S S S S S S S S S S S S S S O S S S S S S S, ×1, 22.83, +15.4
S O O S S S S S S S S S O S S S S S S S S S S S S S S S S S S S O S S S S S S S, ×1, 22.39, +26.1
O S O S S S S S S S S S S S S S S S S S S S O S S S S S S S S S O S S S S S S S, ×1, 23.03, +19.8
O S O S S S S S S S S S S S S S S S S S S S S S S S S S S S O S O S S S S S S S, ×1, 23.13, +27.7
S S O S S S S S S S S O O S S S S S S S S S O S S S S S S S S S S S S S S S S S, ×1, 22.41, +26.0
S S S S S S S O S S S S O S S S S S S S S S O S S S S O S S S S S S S S S S S S, ×1, 22.92, +21.8, left the framework
S S O S S S S S S S S S O S S S S S S S O S O S S S S S S S S S S S S S S S S S, ×1, 22.80, +15.9
S S O S S S S S S S S S S S S S S S S S O S O S S S S S S S S S S S S S S O S S, ×1, 22.92, +25.9
S S O S S S S S S S S S O S S S S S S S O S S S S S S S S S O S S S S S S S S S, ×1, 23.02, +28.6
O S O S S S S S S S O S O S S S S S S S S S S S S S S S S S S S S S S S S S S S, ×1, 22.94, +23.0
S S S S S S S S S S O S O S S S S S S S S S O S S S S S S S S S O S S S S S S S, ×1, 23.14, +22.8
S S S S S S S S S S S S S S S S S S S S S S O S S S S O S S O S O S S S S S S S, ×1, 22.96, +26.6, left the framework
S S O S S S S S S S S S O S S S S S S S S S O S S S S S S S S S S S S S S S S O, ×1, 22.76, +28.5
S S S S S S S O S S S S O S S S S S S S S S O S S S S S S S S S O S S S S S S S, ×1, 23.05, +21.6
S S O S S S S S S S S S O S S S S O S S S S S S S S S S S S S S S S S S S O S S, ×1, 22.94, +25.0
S S O S S S S O S S S S O S S S S O S S S S S S S S S S S S S S S S S S S S S S, ×1, 22.91, +26.1
S S S S S S S S S S S S O S S S S S S S S S O S S S S S S S S S O S S S S O S S, ×1, 23.08, +23.5
S S O S S S S S S S S O O S S S S S S S S S S S S S S S S S S S O S S S S S S S, ×1, 22.50, +24.7
O S O S S S S S S S S S S S S S S S S S S S O S S S S S S S O S S S S S S S S S, ×1, 23.01, +26.9
O S O S S S S S S S S S O S S S S S S S S S S S S S S S S S S S S S S S S O S S, ×1, 22.99, +22.2
S S O S S S S S S S S S O S S S S S S S O S S S S S S S S S S S O S S S S S S S, ×1, 22.99, +18.9
O S S S S S S S S S S S O S S S S S S S O S O S S S S S S S S S S S S S S S S S, ×1, 23.29, +24.5, left the framework
S S O S O S S S S S S S S S S S S S S S S S O S S S S S S S S S O S S S S S S S, ×1, 22.92, +26.6
O S O S S S S S S S S S S S S S S S S S S S S S S S S O S S S S O S S S S S S S, ×1, 22.95, +27.0
S S S S S S S S S S S S O S S S S S S S S S O S S S S S S S S O O S S S S S S S, ×1, 22.54, +26.6, left the framework
S S O S S S S S S S S S S S S S S O S S S S O S S S S S S S S S O S S S S S S S, ×1, 22.89, +19.5
S S S S S S S O S S S S O S S S S S S S S S O S S S S S S S O S S S S S S S S S, ×1, 23.28, +25.6, left the framework
S S O S S S S S S S S S S S S S S S S S O S O S S S S S S S S S O S S S S S S S, ×1, 23.04, +20.4
S S O S S S S S S S S S O S S S S S S S S S O S O S S S S S S S S S S S S S S S, ×1, 22.70, +25.3
S S S S S S S S S S S S O S S S S S S S S S O S S S S S S S O S O S S S S S S S, ×1, 23.11, +21.2
O S O S S S S S S S S S O S S S S S S S S S O S S S S S S S S S S S S S S S S S, ×1, 22.88, +13.7, left the framework
O S O S S S S S S S S S O S S S S S S S S S S S S S S S S S O S S S S S S S S S, ×1, 23.05, +23.7, left the framework
S S O S S S S O S S S S S S S S S O S S S S O S S S S S S S S S S S S S S S S S, ×1, 22.88, +27.9
S S S S S S S S S S O S S S S S S S S S S S O S S S S O S S S S O S S S S S S S, ×1, 22.98, +26.5, left the framework
S S S S S S S S S S S S O S O S S S S S S S O S S S S S S S S S O S S S S S S S, ×1, 22.95, +28.0
S S O S S S S S S S S S O S S S S O S S S S S S S S S S S S S S O S S S S S S S, ×1, 23.00, +20.7
O S S S S S S S S S S S O S S S S O S S S S O S S S S S S S S S S S S S S S S S, ×1, 23.02, +27.5
S S S S S S S S S S S S O S S S S S S S S S O S S S S O S S O S S S S S S S S S, ×1, 22.85, +27.8, left the framework
S S O S S S S O S S S S O S S S S S S S O S S S S S S S S S S S S S S S S S S S, ×1, 23.02, +24.5
S S S S S S S S O S S S O S S S S S S S S S O S S S S S S S S S O S S S S S S S, ×1, 22.80, +28.5
S S O S S S S S S S S S S S S S S S S S O S O S S S S S S S O S S S S S S S S S, ×1, 22.98, +26.5, left the framework
O S O S S S S S S S S S O S S S S S S S S S S S S S S S S S S S O S S S S S S S, ×1, 22.98, +16.0
S S O S S S S S S S S S O S S S S S S S S S S S O S S S S S S S O S S S S S S S, ×1, 22.96, +24.0, left the framework
S S O S S S S S S S S S O S S S S O S S S S O S S S S S S S S S S S S S S S S S, ×1, 22.73, +17.9
S S O S S S S S S S S S O S S S S S S S S S O S S S S S O S S S S S S S S S S S, ×1, 22.48, +25.9
S S S S S S S S S S S S S S S S S S S S S S O S S S S O S S S S O S S S S O S S, ×1, 22.85, +28.2, left the framework
S S S S S S S S S S S S O S S S S S S S S S O S S S S O S S S S O S S S S S S S, ×1, 22.78, +16.4, left the framework
O S O S S S S S S S S S O S S S S S S S S S S S S S S O S S S S S S S S S S S S, ×1, 22.85, +23.1, left the framework
S S O S O S S S S S S S O S S S S S S S S S O S S S S S S S S S S S S S S S S S, ×1, 22.70, +26.0
S S S S S S S S S S S S O S S S S S S S O S O S S S S S S S S S S S S S S O S S, ×1, 23.12, +26.7
O S S S S S S S S S S S O S S S S S S S S S O S S S S S S S S S O S S S S S S S, ×1, 23.21, +19.0
S S O S S S S S S S S S O S S S S S S S S S O S S S S S S S O S S S S S S S S S, ×1, 22.87, +18.0
S S O S S S S S S S S S O S O S S S S S S S O S S S S S S S S S S S S S S S S S, ×1, 22.57, +24.6
S S O S S S S O S S O S O S S S S S S S S S S S S S S S S S S S S S S S S S S S, ×1, 23.05, +19.0, left the framework
S S O S S S S O S S S S S S S S S S S S S S O S S S S S S S S S O S S S S S S S, ×1, 23.03, +22.4
S S S S S S S S S S S S S S S S S S S S O S O S S S S O S S S S O S S S S S S S, ×1, 23.00, +24.5, left the framework
S S O S S S S S S S S S O S S S S S S S S S S S S S S O S S S S O S S S S S S S, ×1, 22.80, +16.4
S S O S S S S S S S S S S S S S S S S S S S S S S S S O S S S S O S S S S O S S, ×1, 22.86, +27.8
O S S S S S S S S S S S O S S S S S S S S S O S S S S O S S S S S S S S S S S S, ×1, 22.89, +25.0, left the framework
S S O S S S S S S S S S S S S S S O S S O S O S S S S S S S S S S S S S S S S S, ×1, 22.77, +23.6
S S S S S S S O S S S S O S S S S S S S O S S S S S S S S S S S O S S S S S S S, ×1, 22.96, +25.4
S S O S S S S S S S O S S S S S S S S S S S O S S S S S S S S S O S S S S S S S, ×1, 23.05, +19.8
S S O S S S S S O S S S O S S S S S S S S S O S S S S S S S S S S S S S S S S S, ×1, 22.57, +27.7
S S O S S S S S S S S S O S S S S S S S S O S S S S S S S S S S O S S S S S S S, ×1, 22.66, +27.0
S S O S S S S S S S S S O S S S S S S S S S O S S S S S S S S S S S O S S S S S, ×1, 22.96, +25.6, left the framework
O S O S S S S S S S S S S S S S S S S S O S O S S S S S S S S S S S S S S S S S, ×1, 23.04, +27.3
S S O S S S S S S S S S O S S S S S S S S S S S S S S S S S O S O S S S S S S S, ×1, 22.94, +17.8
S S O S S S S S S S S S S S S S S S S S S S O S S S S S S S S S O S S S S O S S, ×1, 22.93, +21.8
S S O S S S S S S S S S O S S S S S S S S S O S S S S S S S S S O S S S S S S S, ×1, 22.94, +8.5
S S O S S S S S S S S S O S O S S S S S S S S S S S S S S S S S O S S S S S S S, ×1, 22.72, +25.6
S S S S S S S S S S S S O S S S S O S S S S O S S S S S S S S S O S S S S S S S, ×1, 22.95, +21.9
S S O S S S S O S S S S O S S S S S S S S S S S S S S S S S S S S S S S S O S S, ×1, 22.90, +22.4
S S S S S S S O S S S S O S S S S S S S O S O S S S S S S S S S S S S S S S S S, ×1, 23.13, +26.8
O S S S S S S S S S S S O S S S S S S S S S S S S S S O S S S S O S S S S S S S, ×1, 22.89, +24.5
S S O S S S S S S S S S O S S S S S S S S S O S S S S O S S S S S S S S S S S S, ×1, 22.70, +18.8
S S O S S S S S S S O S O S S S S S S S S S S S S S S S S S S S S S S S S O S S, ×1, 22.86, +23.8
S S O S S S S S S S S S O S S S S S S S S O O S S S S S S S S S S S S S S S S S, ×1, 22.51, +27.4
S S S S O S S S S S S S O S S S S S S S S S O S S S S S S S S S O S S S S S S S, ×1, 23.02, +23.2, left the framework

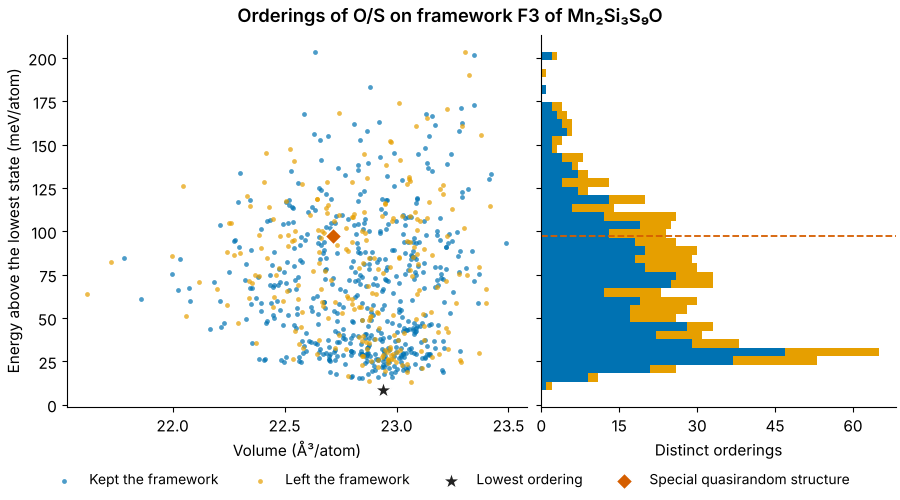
A sample of 735 orderings of O/S in the 60-atom cell of framework F3, weighted towards low energies, lies from +8.5 to +203.7 meV/atom once relaxed. The special quasirandom structure lies at +97.0. In 237 the atoms left the framework.
